# Inelastic neutron scattering: CeCr2AgO8, polymorph F1

The nominal charges in CeCr2AgO8 are Ce +3, Cr +6, Ag +1 and O -2.

The phonons here are calculated in the learned interatomic potential that was used for the structure search.

A neutron that creates a phonon loses that phonon's energy, so the scattering at each momentum transfer Q maps the spectrum. For one mode of angular frequency ω and eigenvector e, the strength is |Σ b·exp(−Q·U·Q/2)·(Q·e)/√m|²·(n + 1)·ħ/(2ω). Σ runs over the primitive cell's N atoms, b is the natural element's coherent scattering length in pymatgen's table, U the atom's mean square displacement, m its mass and n the mode's occupation. The dynamical matrix is taken at Q with the atoms' positions in its phases, so e already holds the phase factor through which the atoms interfere. S(Q, E) is the sum of the strengths in an energy bin, averaged over the directions of Q, and divided by N and by the bin's width. Modes under 0.1 THz are left out.

Polymorph F1's values are those of ordering F1-1 (P-1, 24 atoms) alone. It stands for 99% of the weight at 300 K, which is its own and that of any other orderings that weren't calculated and are assigned to it. It is periodic, so disorder among the sites isn't included.

## Polymorph F1

The phonons are the learned potential's, from a supercell of 2976 atoms. In each of 40 shells of Q, 0.25 1/Å thick, 100 vectors were drawn at random. The table gives S(Q, E) in thousandths of fm² per meV and atom, averaged over ranges of Q in 1/Å. Empty rows are skipped. Below the optical modes the scattering comes from few of the vectors, and is the least sure. Warming fills the low modes, but its thermal factor also weakens every one-phonon line, so the warm spectrum can lie under the cold one at high energies.

| Energy (meV) | 20 K, Q 0 to 2 | 20 K, Q 2 to 4 | 20 K, Q 4 to 6 | 20 K, Q 6 to 8 | 20 K, Q 8 to 10 | 300 K, Q 2 to 10 |
| --- | --- | --- | --- | --- | --- | --- |
| 0.0 to 2.6 | 0.1 | 0.7 | 11.2 | 8.3 | 9.7 | 48.7 |
| 2.6 to 5.2 | 0.3 | 8.1 | 26.1 | 35.5 | 58.7 | 121.1 |
| 5.2 to 7.8 | 1.5 | 28.0 | 76.8 | 111.0 | 182.9 | 246.7 |
| 7.8 to 10.4 | 2.0 | 30.8 | 80.4 | 138.0 | 205.9 | 221.7 |
| 10.4 to 13.0 | 1.7 | 24.0 | 72.1 | 108.8 | 161.8 | 156.1 |
| 13.0 to 15.6 | 2.8 | 31.3 | 86.0 | 135.1 | 215.2 | 164.5 |
| 15.6 to 18.2 | 2.7 | 23.7 | 74.6 | 117.7 | 177.6 | 123.6 |
| 18.2 to 20.8 | 2.7 | 23.4 | 64.9 | 106.9 | 148.6 | 100.9 |
| 20.8 to 23.4 | 2.4 | 23.5 | 65.6 | 111.3 | 146.9 | 94.5 |
| 23.4 to 26.0 | 1.6 | 19.3 | 48.0 | 80.0 | 116.9 | 67.5 |
| 26.0 to 28.6 | 1.4 | 15.2 | 39.7 | 71.9 | 101.5 | 55.8 |
| 28.6 to 31.2 | 2.0 | 15.6 | 43.7 | 74.2 | 107.1 | 57.2 |
| 31.2 to 33.8 | 0.7 | 5.4 | 14.0 | 24.8 | 42.0 | 19.5 |
| 39.0 to 41.6 | 0.9 | 8.2 | 21.2 | 36.2 | 51.8 | 23.3 |
| 41.6 to 44.2 | 2.1 | 16.3 | 39.4 | 72.9 | 108.3 | 44.6 |
| 44.2 to 46.8 | 3.0 | 17.5 | 45.0 | 77.6 | 115.6 | 47.4 |
| 46.8 to 49.4 | 3.0 | 13.7 | 35.5 | 62.5 | 90.4 | 37.7 |
| 49.4 to 52.0 | 3.3 | 13.8 | 36.8 | 65.1 | 95.5 | 39.2 |
| 52.0 to 54.6 | 2.6 | 9.1 | 25.4 | 43.4 | 68.2 | 26.9 |
| 54.6 to 57.2 | 0.1 | 0.3 | 0.8 | 1.2 | 1.7 | 0.7 |
| 91.1 to 93.7 | 0.0 | 0.3 | 0.6 | 1.2 | 1.3 | 0.7 |
| 93.7 to 96.3 | 0.4 | 3.0 | 7.4 | 13.9 | 20.2 | 8.3 |
| 96.3 to 98.9 | 0.4 | 2.1 | 4.9 | 9.1 | 14.1 | 5.6 |
| 98.9 to 101.5 | 0.4 | 1.8 | 3.8 | 7.7 | 10.5 | 4.3 |
| 101.5 to 104.1 | 0.2 | 1.4 | 3.4 | 6.2 | 9.1 | 3.4 |
| 104.1 to 106.7 | 0.9 | 5.3 | 12.2 | 24.8 | 34.8 | 13.0 |
| 106.7 to 109.3 | 0.7 | 3.7 | 7.4 | 16.3 | 21.9 | 8.2 |
| 109.3 to 111.9 | 0.3 | 1.8 | 3.5 | 7.9 | 10.6 | 4.0 |
| 111.9 to 114.5 | 0.3 | 2.4 | 5.5 | 10.4 | 14.7 | 5.3 |
| 114.5 to 117.1 | 0.3 | 2.9 | 6.1 | 12.3 | 15.0 | 5.7 |
| 117.1 to 119.7 | 0.2 | 1.8 | 3.5 | 7.1 | 10.0 | 3.5 |
| 119.7 to 122.3 | 0.0 | 0.2 | 0.4 | 0.8 | 0.8 | 0.4 |

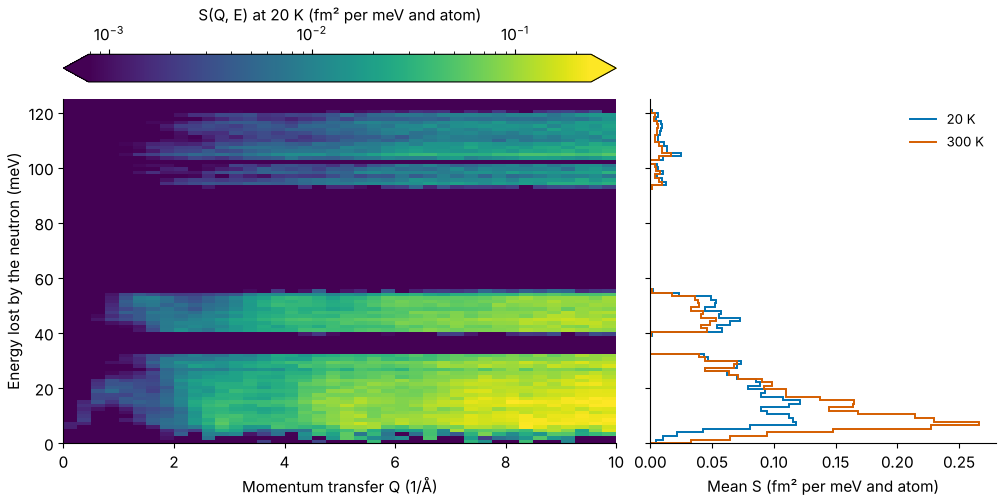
The coherent one-phonon scattering by a powder of F1 at 20 K (left, on a logarithmic scale), and its mean over Q from 2 to 10 1/Å at two temperatures (right). The speckle comes from sampling 100 vectors in each shell of Q.

These are the peaks of the mean spectrum at 20 K. A peak is a bin, 1.30 meV wide, that stands over three combined standard errors above the dip between it and any higher one. The search starts after the first bin that lies wholly above 0.1 THz, and at most the ten highest are listed.

| Energy (meV) | THz | S (fm² per meV and atom) | Standard error of S over ten batches of directions |
| --- | --- | --- | --- |
| 7.2 | 1.73 | 0.1183 | ±0.0033 |
| 15.0 | 3.62 | 0.1215 | ±0.0032 |
| 21.5 | 5.19 | 0.0884 | ±0.0015 |
| 29.3 | 7.08 | 0.0734 | ±0.0013 |
| 44.9 | 10.85 | 0.0723 | ±0.0017 |
| 51.4 | 12.42 | 0.0530 | ±0.0011 |
| 94.3 | 22.80 | 0.0127 | ±0.0002 |
| 98.2 | 23.75 | 0.0101 | ±0.0002 |
| 104.7 | 25.32 | 0.0247 | ±0.0003 |
| 115.1 | 27.84 | 0.0095 | ±0.0002 |

## Limits

As a test, six supercells were drawn from the harmonic phonons' own distribution of displacements, with zero-point motion. This is the rms force that the harmonic constants miss in them, as a share of the whole, at the first of 100, 300 and 600 K where it passes 40%. The test's supercell is smaller than the phonons', and has harmonic constants of its own. A large share need not shift an element's mean frequency much.

| T (K) | All atoms of F1 | O | Cr | Ag | Ce |
| --- | --- | --- | --- | --- | --- |
| 300 | 23% | 24% | 21% | 41% | 26% |

The bars cover the sampling alone. Incoherent scattering, absorption, scattering by several phonons and the modes' widths are left out, as is which Q and E an instrument can reach. For Ag in F1 41% of the rms force isn't harmonic at 300 K, so that element's motion is rough from there. No separate long-range electric term is added to the phonons, so the splitting of longitudinal from transverse optical modes is missing at Γ and rough near it. The potential has no spins, and magnetic scattering is left out.
